# The orderings of K2Ca2Ge3F18 on framework F2

The nominal charges in K2Ca2Ge3F18 are K +1, Ca +2, Ge +4 and F -1. This lists ways in which its elements can be arranged on one framework, each relaxed, atoms and cell together. These energies come from a learned interatomic potential, not from DFT, and are for static structures at zero pressure.

Framework F2 was taken from state S3. In its cell of 50 atoms, K and Ca share sites, which gives 70 arrangements. With the shared sites taken as alike it has space group P21/c, and 4 symmetry operations map the cell on itself. Symmetry leaves 22 distinct ones, and all were relaxed. In 15 the atoms left the framework as they relaxed.

The mean cell, in Å and degrees: a 4.816, b 9.406, c 15.905, α 89.6, β 81.6, γ 91.0
Its other atoms, in fractional coordinates:
Ge 0.179 0.548 0.318
Ge 0.692 0.953 0.827
Ge 0.326 0.048 0.173
Ge 0.812 0.453 0.683
Ge 0.507 0.497 0.993
Ge 0.988 0.004 0.507
F 0.129 0.941 0.598
F 0.930 0.817 0.793
F 0.854 0.074 0.417
F 0.456 0.069 0.270
F 0.355 0.439 0.903
F 0.942 0.435 0.782
F 0.058 0.573 0.218
F 0.651 0.555 0.084
F 0.072 0.336 0.636
F 0.586 0.169 0.124
F 0.822 0.965 0.925
F 0.928 0.665 0.367
F 0.046 0.600 0.661
F 0.554 0.574 0.733
F 0.425 0.422 0.270
F 0.930 0.406 0.336
F 0.956 0.083 0.783
F 0.561 0.950 0.728
F 0.557 0.908 0.148
F 0.070 0.922 0.220
F 0.465 0.095 0.858
F 0.198 0.024 0.075
F 0.693 0.480 0.585
F 0.295 0.512 0.416
F 0.257 0.914 0.439
F 0.767 0.853 0.508
F 0.214 0.155 0.507
F 0.723 0.099 0.574
F 0.722 0.347 0.985
F 0.234 0.398 0.059
F 0.774 0.599 0.927
F 0.287 0.646 0.997
F 0.431 0.826 0.869
F 0.430 0.684 0.294
F 0.573 0.311 0.710
F 0.088 0.184 0.199
The shared sites:
1 0.936 0.793 0.072
2 0.359 0.685 0.550
3 0.111 0.190 0.947
4 0.559 0.291 0.427
5 0.814 0.373 0.172
6 0.305 0.130 0.672
7 0.696 0.877 0.332
8 0.181 0.630 0.828

Each line gives the elements on the shared sites in that order, the space group before relaxing if it isn't P1, the number of arrangements that symmetry makes the same as this one, the relaxed volume in Å³/atom, and the energy in meV per atom above the lowest state of K2Ca2Ge3F18 that the search found. 

Ca K Ca K Ca K K Ca, P-1, ×2, 13.96, +40.9, left the framework
Ca Ca K K Ca K Ca K, ×4, 13.89, +30.2, left the framework
K Ca Ca K Ca K Ca K, P21, ×2, 14.29, +25.7
Ca Ca K K Ca Ca K K, Pc, ×2, 14.18, +12.9, left the framework
K K K K Ca Ca Ca Ca, P21/c, ×1, 14.03, +10.1
Ca K K Ca K Ca Ca K, ×4, 14.10, +21.4, left the framework
Ca K Ca Ca Ca K K K, ×4, 14.15, +32.8, left the framework
Ca Ca Ca Ca K K K K, P21/c, ×1, 14.60, +27.6, left the framework
Ca K Ca K Ca K Ca K, ×4, 14.27, +29.1, left the framework
Ca Ca Ca K K K Ca K, ×4, 14.39, +35.6, left the framework
Ca K Ca K Ca Ca K K, ×4, 14.16, +27.9
Ca K K Ca Ca Ca K K, ×4, 14.21, +23.8, left the framework
K K Ca Ca Ca Ca K K, Pc, ×2, 14.26, +34.7
Ca K K Ca Ca K Ca K, P21, ×2, 14.17, +23.7, left the framework
K K Ca K Ca Ca Ca K, ×4, 14.03, +21.8
Ca K K K Ca Ca Ca K, ×4, 14.18, +22.0, left the framework
Ca Ca K K K Ca Ca K, ×4, 14.19, +23.5
K Ca K K Ca Ca Ca K, ×4, 14.13, +19.1, left the framework
Ca Ca Ca K Ca K K K, ×4, 13.91, +24.4, left the framework
Ca K K K Ca K Ca Ca, ×4, 14.26, +21.2
Ca K Ca K K Ca Ca K, P-1, ×2, 14.50, +30.5, left the framework
Ca K Ca Ca K K Ca K, ×4, 14.45, +29.7, left the framework

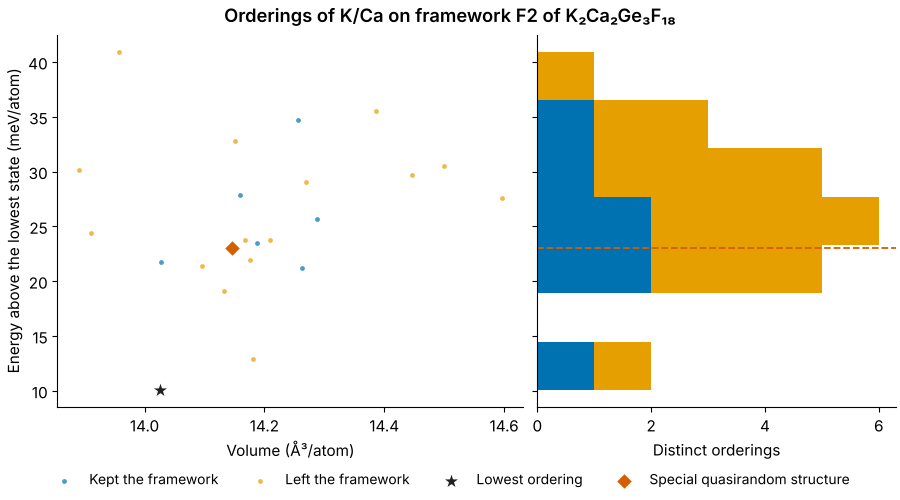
The 22 distinct orderings of K/Ca in the 50-atom cell of framework F2 lie from +10.1 to +40.9 meV/atom once relaxed. The special quasirandom structure lies at +23.0. The mean over all arrangements is +26.0. In 15 the atoms left the framework.
